# Phonon polaritons: KY6AgAuBr21, polymorph F2

The nominal charges in KY6AgAuBr21 are K +1, Y +3, Ag +1, Au +1 and Br -1.

## Ordering F2-1 (P1)

It stands for 68% of the polymorph at 300 K. Its modes are its own, so what follows isn't averaged with other orderings.

The modes are from r²SCAN+rVV10, and the response to a field from r²SCAN, in our DFT code.

Light and a polar vibration of the same frequency mix into a phonon polariton. Its wave vector is k = 2πν√ε(ν), where ε(ν) is ε∞ plus each mode's S/(ν₀² − ν²). The strengths S follow from the Born charges and the modes, and are printed in the log of the infrared spectrum.

With ε∞ of 3.371, 3.313 and 3.462 along x, y and z, and without damping, these give the following. A dash marks a negative permittivity, at which no wave travels. Only the diagonal is used, which is approximate in a crystal of this low symmetry.

| cm⁻¹ | ε xx | ε yy | ε zz | k/2π along x, y, z's fields (cm⁻¹) |
| --- | --- | --- | --- | --- |
| 5.4 | 6.11 | 5.89 | 6.54 | 13 13 14 |
| 10.4 | 6.18 | 5.95 | 6.58 | 26 25 27 |
| 15.4 | 6.01 | 5.93 | 6.55 | 38 37 39 |
| 20.4 | 6.77 | 6.98 | 6.73 | 53 54 53 |
| 25.4 | 6.39 | 5.88 | 6.87 | 64 62 67 |
| 30.4 | 7.99 | 5.36 | 7.53 | 86 70 83 |
| 35.4 | 5.71 | 5.73 | 5.72 | 85 85 85 |
| 40.4 | 6.84 | 7.65 | 10.19 | 106 112 129 |
| 45.4 | 6.94 | 7.72 | 8.30 | 120 126 131 |
| 50.4 | 5.56 | 5.99 | 6.31 | 119 123 127 |
| 55.4 | 9.50 | 3.87 | 6.48 | 171 109 141 |
| 60.4 | 6.22 | 5.65 | 6.34 | 151 144 152 |
| 65.4 | 43.39 | 12.10 | 17.20 | 431 227 271 |
| 70.4 | 3.09 | 6.56 | 10.65 | 124 180 230 |
| 75.4 | 5.83 | 0.98 | 2.07 | 182 75 108 |
| 80.4 | 5.32 | 3.76 | 6.79 | 185 156 209 |
| 85.4 | 13.27 | 4.37 | 6.40 | 311 178 216 |
| 90.4 | 5.52 | 5.61 | 6.30 | 212 214 227 |
| 95.4 | 5.04 | 4.79 | 5.76 | 214 209 229 |
| 100.4 | 5.99 | 4.95 | 6.55 | 246 223 257 |
| 105.4 | 6.08 | 6.04 | 7.05 | 260 259 280 |
| 110.4 | 6.92 | 7.02 | 8.12 | 290 292 315 |
| 115.4 | 4.80 | 1.21 | 1.12 | 253 127 122 |
| 120.4 | 18.40 | 15.25 | 7.84 | 516 470 337 |
| 125.4 | 10.70 | 5.79 | 9.70 | 410 302 391 |
| 130.4 | -14.65 | -11.08 | 6.10 | – – 322 |
| 135.4 | 5.95 | 3.65 | 8.77 | 330 259 401 |
| 140.4 | 5.48 | 5.69 | 5.23 | 329 335 321 |
| 145.4 | 7.21 | 6.23 | 1.75 | 391 363 192 |
| 150.4 | 14.66 | 15.60 | 75.77 | 576 594 1309 |
| 155.4 | 10.62 | 10.43 | 3.02 | 506 502 270 |
| 160.4 | 14.39 | 11.46 | 11.30 | 608 543 539 |
| 165.4 | -6.18 | 1.82 | 16.04 | – 223 663 |
| 170.4 | 8.06 | -1.53 | 98.13 | 484 – 1688 |
| 175.4 | 5.95 | 13.73 | 9.30 | 428 650 535 |
| 180.4 | 78.70 | 23.99 | 33.76 | 1600 884 1048 |
| 185.4 | -12.05 | -2.70 | -5.53 | – – – |
| 190.4 | -1.85 | -1.08 | -1.88 | – – – |
| 195.4 | 0.87 | -2.04 | -4.19 | 182 – – |
| 200.4 | -0.51 | 0.42 | -1.87 | – 131 – |
| 205.4 | 18.30 | 1.97 | 3.54 | 879 288 387 |
| 210.4 | 26.96 | 14.07 | 8.80 | 1092 789 624 |
| 215.4 | 4.36 | -3.29 | -0.79 | 450 – – |
| 220.4 | -21.46 | -13.57 | -9.43 | – – – |
| 225.4 | -1.37 | -1.62 | -0.69 | – – – |
| 230.4 | -0.22 | -1.08 | -0.58 | – – – |
| 235.4 | 1.32 | 0.56 | 0.07 | 270 177 60 |
| 240.4 | 0.50 | 0.65 | 0.59 | 170 194 184 |
| 245.4 | 1.38 | 1.74 | 1.24 | 288 324 273 |
| 250.4 | 1.01 | 0.96 | 1.07 | 251 245 259 |
| 255.4 | 1.31 | 1.30 | 1.33 | 292 291 295 |
| 260.4 | 1.51 | 1.51 | 1.52 | 320 320 321 |
| 265.4 | 1.67 | 1.67 | 1.67 | 343 343 343 |
| 270.4 | 1.80 | 1.80 | 1.80 | 363 363 363 |
| 275.4 | 1.91 | 1.92 | 1.91 | 381 381 381 |
| 280.4 | 2.01 | 2.01 | 2.01 | 398 398 398 |
| 285.4 | 2.10 | 2.10 | 2.10 | 413 413 413 |
| 290.4 | 2.18 | 2.17 | 2.18 | 428 428 428 |
| 295.4 | 2.24 | 2.24 | 2.25 | 442 442 443 |
| 300.4 | 2.31 | 2.30 | 2.31 | 456 455 457 |
| 305.4 | 2.36 | 2.35 | 2.37 | 469 468 470 |
| 310.4 | 2.41 | 2.40 | 2.42 | 482 481 483 |

Where some of the whole tensor's principal values are negative and others positive the crystal is hyperbolic, and guides light on cones. These are the ranges over which the number of negative values stays the same, leaving out those narrower than 3 cm⁻¹:

| From (cm⁻¹) | To (cm⁻¹) | Signs |
| --- | --- | --- |
| 176 | 179 | one principal value negative |
| 183 | 186 | two negative |
| 199 | 202 | two negative |
| 216 | 220 | all three negative |

A flat face binds a surface polariton near where ε rises through −1, and a small sphere resonates where it rises through −2. Taking each axis as if it were isotropic, and leaving out crossings that lie within 1 cm⁻¹ of a mode with strength along that axis:

| Axis | ε = −1 (cm⁻¹) | ε = −2 (cm⁻¹) |
| --- | --- | --- |
| x | 200, 228 | 190, 200 |
| y | 178, 190, 196, 222, 231 | 178, 186, 190, 195, 221 |
| z | 175, 201, 230 | 175, 190, 196, 200, 221 |

With a break of under 0.5 cm⁻¹ taken as none, the widest band in which ε is under −1 is 182.9–190.9 cm⁻¹ along x, 181.8–185.8 cm⁻¹ along y and 180.6–190.9 cm⁻¹ along z. Such a band can end within 1 cm⁻¹ of a mode, and so at a crossing that the table leaves out.

Along y the end at 185.8 cm⁻¹ is only a weak mode's break. With breaks of under 2 cm⁻¹ passed over, as a little damping would close them, the band goes on to 196.0 cm⁻¹.

Along z the end at 190.9 cm⁻¹ is only a weak mode's break. With breaks of under 2 cm⁻¹ passed over, as a little damping would close them, the band goes on to 201 cm⁻¹.

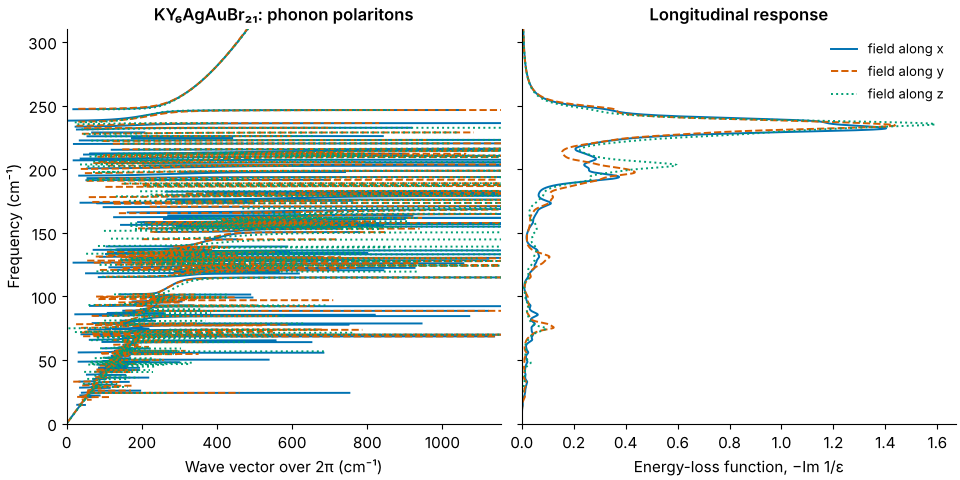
Left: the dispersion of light in ordering F2-1 (P1), without damping, for a field along each Cartesian axis. No wave travels where a curve is missing. Right: the energy-loss function with the assumed widths, which peaks at the longitudinal frequencies.

The widest ranges over which it is hyperbolic without a break, on a grid with steps of 0.05 cm⁻¹, are 181–203, 226–239 and 203–211 cm⁻¹.

## Ordering F2-2 (P1)

It stands for 32% of the polymorph at 300 K. Its modes are its own, so what follows isn't averaged with other orderings.

The modes are from r²SCAN+rVV10, and the response to a field from r²SCAN, in our DFT code.

Light and a polar vibration of the same frequency mix into a phonon polariton. Its wave vector is k = 2πν√ε(ν), where ε(ν) is ε∞ plus each mode's S/(ν₀² − ν²). The strengths S follow from the Born charges and the modes, and are printed in the log of the infrared spectrum.

With ε∞ of 3.361, 3.308 and 3.429 along x, y and z, and without damping, these give the following. A dash marks a negative permittivity, at which no wave travels. Only the diagonal is used, which is approximate in a crystal of this low symmetry.

| cm⁻¹ | ε xx | ε yy | ε zz | k/2π along x, y, z's fields (cm⁻¹) |
| --- | --- | --- | --- | --- |
| 5.4 | 6.14 | 5.82 | 6.58 | 13 13 14 |
| 10.4 | 6.22 | 5.88 | 6.63 | 26 25 27 |
| 15.4 | 6.46 | 6.27 | 6.68 | 39 39 40 |
| 20.4 | 4.95 | 6.01 | 6.84 | 45 50 53 |
| 25.4 | 7.49 | 6.75 | 7.04 | 70 66 67 |
| 30.4 | 5.22 | 5.69 | 6.87 | 69 73 80 |
| 35.4 | -7.08 | 3.62 | -16.06 | – 67 – |
| 40.4 | 5.61 | 5.69 | 6.46 | 96 96 103 |
| 45.4 | 6.90 | 6.62 | 15.37 | 119 117 178 |
| 50.4 | 6.13 | 5.98 | 7.32 | 125 123 136 |
| 55.4 | 6.52 | 8.62 | 8.63 | 142 163 163 |
| 60.4 | 3.03 | 6.49 | 5.06 | 105 154 136 |
| 65.4 | 10.45 | 7.62 | 9.19 | 211 181 198 |
| 70.4 | 6.47 | 7.62 | 8.65 | 179 194 207 |
| 75.4 | -22.62 | -3.45 | -0.49 | – – – |
| 80.4 | -526.70 | -1097.57 | -65.71 | – – – |
| 85.4 | 4.10 | 4.33 | 4.95 | 173 178 190 |
| 90.4 | 6.14 | 6.70 | 7.08 | 224 234 241 |
| 95.4 | 5.34 | 3.16 | 5.01 | 220 169 214 |
| 100.4 | 6.20 | 5.70 | 6.49 | 250 240 256 |
| 105.4 | 7.86 | 6.98 | 6.86 | 296 278 276 |
| 110.4 | 0.90 | 4.76 | 7.37 | 105 241 300 |
| 115.4 | 4.64 | 5.13 | 8.35 | 249 261 333 |
| 120.4 | 5.94 | 6.08 | 4.22 | 293 297 247 |
| 125.4 | 7.62 | 3.68 | 3.91 | 346 240 248 |
| 130.4 | 6.96 | 8.89 | 14.03 | 344 389 488 |
| 135.4 | 14.26 | 46.95 | 47.93 | 511 928 937 |
| 140.4 | 4.79 | 2.84 | 3.91 | 307 237 278 |
| 145.4 | 7.47 | 7.12 | 8.88 | 397 388 433 |
| 150.4 | 9.53 | 0.44 | -21.86 | 464 99 – |
| 155.4 | 15.18 | 12.34 | 11.15 | 605 546 519 |
| 160.4 | 5.59 | 3.73 | 2.09 | 379 310 232 |
| 165.4 | 12.59 | 15.04 | 17.47 | 587 641 691 |
| 170.4 | 38.53 | 328.38 | 281.84 | 1058 3088 2861 |
| 175.4 | -6.85 | -45.74 | -61.58 | – – – |
| 180.4 | -13.57 | -2.67 | -10.15 | – – – |
| 185.4 | 0.51 | 1.25 | -5.99 | 133 207 – |
| 190.4 | -3.12 | -2.58 | -2.88 | – – – |
| 195.4 | 2.38 | 1.21 | -0.96 | 302 215 – |
| 200.4 | 4.61 | 3.12 | 4.70 | 430 354 434 |
| 205.4 | -28.42 | 2.43 | 0.94 | – 320 200 |
| 210.4 | 2.14 | 6.01 | 2.42 | 308 516 327 |
| 215.4 | -5.11 | 1.03 | 0.26 | – 219 110 |
| 220.4 | -6.61 | -9.49 | -5.78 | – – – |
| 225.4 | -1.39 | -2.21 | -1.10 | – – – |
| 230.4 | -3.50 | 0.28 | -2.13 | – 122 – |
| 235.4 | 5.32 | -0.48 | 0.06 | 543 – 55 |
| 240.4 | 0.45 | 0.57 | 0.65 | 161 182 194 |
| 245.4 | 1.69 | 2.99 | 1.80 | 319 425 330 |
| 250.4 | 1.03 | 0.90 | 1.08 | 254 238 260 |
| 255.4 | 1.31 | 1.27 | 1.33 | 292 287 295 |
| 260.4 | 1.51 | 1.49 | 1.52 | 320 318 321 |
| 265.4 | 1.66 | 1.66 | 1.67 | 342 342 343 |
| 270.4 | 1.80 | 1.80 | 1.79 | 362 362 362 |
| 275.4 | 1.91 | 1.91 | 1.90 | 381 381 380 |
| 280.4 | 2.01 | 2.01 | 2.00 | 397 397 396 |
| 285.4 | 2.09 | 2.10 | 2.08 | 413 413 412 |
| 290.4 | 2.17 | 2.17 | 2.16 | 428 428 427 |
| 295.4 | 2.24 | 2.24 | 2.23 | 442 442 441 |
| 300.4 | 2.30 | 2.30 | 2.29 | 456 455 455 |
| 305.4 | 2.36 | 2.35 | 2.35 | 469 468 468 |
| 310.4 | 2.41 | 2.40 | 2.40 | 482 481 481 |

Where some of the whole tensor's principal values are negative and others positive the crystal is hyperbolic, and guides light on cones. These are the ranges over which the number of negative values stays the same, leaving out those narrower than 3 cm⁻¹:

| From (cm⁻¹) | To (cm⁻¹) | Signs |
| --- | --- | --- |
| 174 | 178 | one principal value negative |
| 188 | 191 | two negative |

A flat face binds a surface polariton near where ε rises through −1, and a small sphere resonates where it rises through −2. Taking each axis as if it were isotropic, and leaving out crossings that lie within 1 cm⁻¹ of a mode with strength along that axis:

| Axis | ε = −1 (cm⁻¹) | ε = −2 (cm⁻¹) |
| --- | --- | --- |
| x | 110, 185 | 110, 185, 191 |
| y | 173, 185, 228 | 173, 185, 234 |
| z | 177 | 177, 194 |

With a break of under 0.5 cm⁻¹ taken as none, the widest band in which ε is under −1 is 219.0–225.8 cm⁻¹ along x, 219.0–227.9 cm⁻¹ along y and 178.5–195.4 cm⁻¹ along z. Such a band can end within 1 cm⁻¹ of a mode, and so at a crossing that the table leaves out.

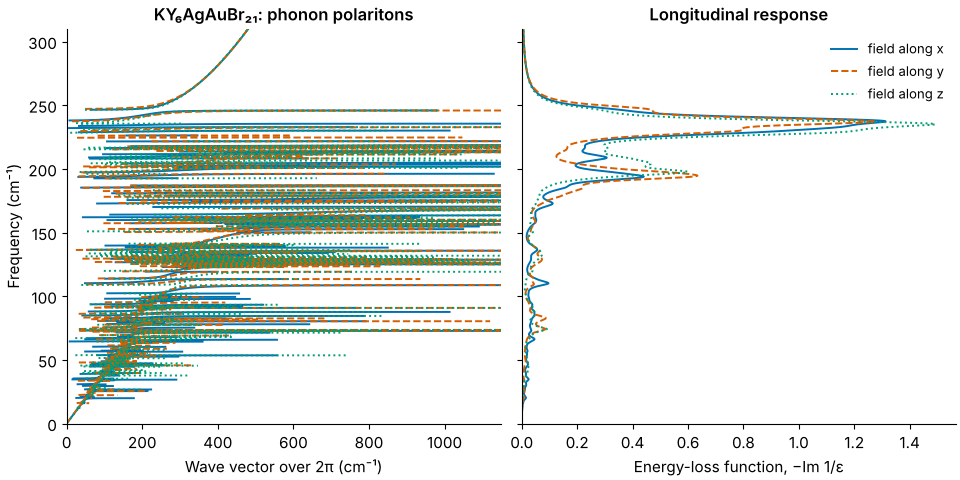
Left: the dispersion of light in ordering F2-2 (P1), without damping, for a field along each Cartesian axis. No wave travels where a curve is missing. Right: the energy-loss function with the assumed widths, which peaks at the longitudinal frequencies.

The widest ranges over which it is hyperbolic without a break, on a grid with steps of 0.05 cm⁻¹, are 174–214, 224–233 and 233–239 cm⁻¹.
